# The search for the structures of Li4Fe2SnBr14

The nominal charges in Li4Fe2SnBr14 are Li +1, Fe +3, Sn +4 and Br -1. A search relaxed 28468 starts, in cells of up to 63 atoms, and found 3082 distinct states, numbered from the lowest. These energies come from a learned interatomic potential, not from DFT, and are for static structures at zero pressure. They are in meV per atom above the lowest state. A structure is given by its space group, its conventional cell in Å and degrees, and one atom of each site, with its Wyckoff position and fractional coordinates. Wave vectors and meshes refer to the primitive cell that was calculated, which isn't always the one printed. An atom's neighbours are those within 1.2 times the distance of its nearest, with each distance scaled by the two atoms' covalent radii, and any within the sum of those radii.

## The course of the search

Of the states, 71 lie within 5 meV/atom of the lowest, 140 within 10, 686 within 25, 1620 within 50 and 2533 within 100. After the first search, 3 more lineages each began from starts of their own, and then all were merged. Before the merger the first search ended at 0.0 meV/atom, and the others at +0.5, 0.0 and 0.0. Of the single starts from known types or random cells, 1 relaxed straight to the lowest state, or were merged with one that did; a search can also get there by changing other states. Within 50 meV/atom of it, starts reached 1615 states, 1241 of them only once and 92 twice. By the Chao1 estimate about 8273 more in that range were missed.

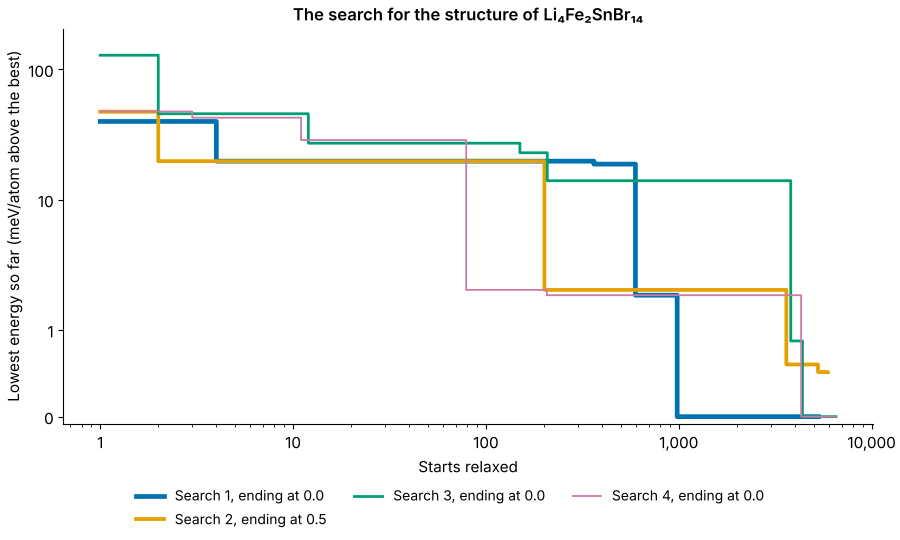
The lowest energy against the number of starts in 4 independent searches, which ended at 0.0, 0.5, 0.0 and 0.0 meV/atom above the lowest state. They were then merged, and 3,960 more starts, not shown, found nothing lower. The energy axis is linear up to 1 meV/atom and logarithmic above.

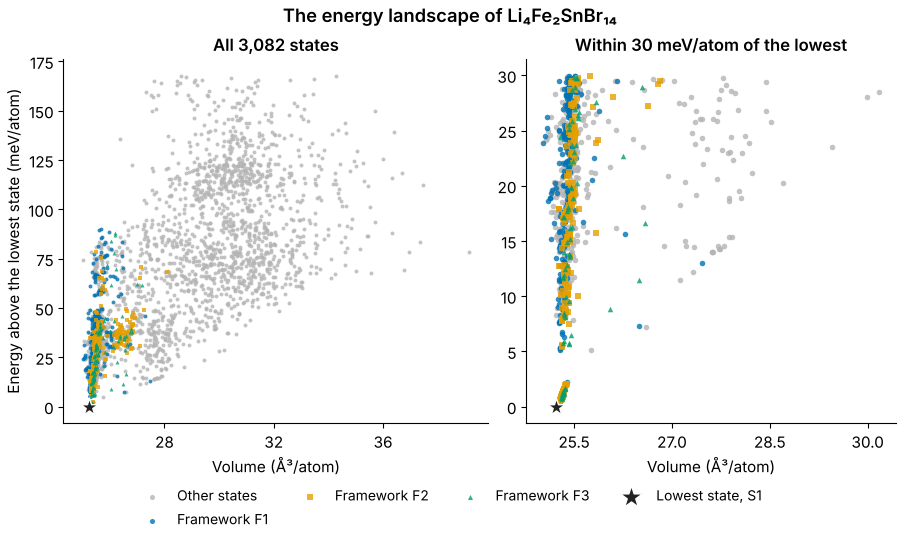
The energy and volume of the 3,082 states that the search relaxed fully, of which 889 lie within 30 meV/atom of the lowest. The lowest, S1, has space group P-1 and 25.22 Å³/atom. Only the lower starts were followed to the end, so high states are under-counted. A framework's colour marks any state that loosely matches its geometry, in a cell of any size.

## The low-lying structures

S1, with 21 atoms in the cell that was calculated:
P-1; a 6.485, b 7.239, c 11.742, α 88.7, β 74.0, γ 89.9
Li 2i 0.927 0.853 0.647
Li 2i 0.358 0.712 0.785
Fe 2i 0.210 0.420 0.080
Sn 1f 0.500 0.000 0.500
Br 2i 0.630 0.688 0.568
Br 2i 0.491 0.398 0.869
Br 2i 0.959 0.469 0.275
Br 2i 0.212 0.825 0.430
Br 2i 0.765 0.967 0.290
Br 2i 0.336 0.122 0.136
Br 2i 0.074 0.731 0.002
Li has 6 Br at 2.65–2.72 Å; Fe has 6 Br at 2.44–2.66 Å; Sn has 6 Br at 2.59–2.60 Å.
Volume 25.22 Å³/atom. Energy 0.0 meV/atom.
By those neighbours, the Li polyhedra share edges with one another and form chains; the Fe polyhedra share edges with one another and form chains; no two Sn share an anion. All the bonds between cations and anions together form sheets.

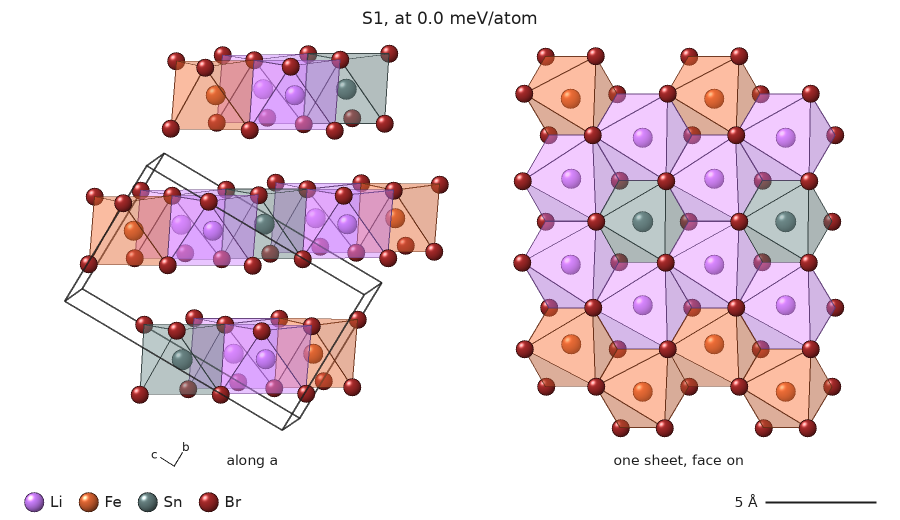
S1, at 0.0 meV/atom, seen along a (left) and as one sheet, face on (right), with its conventional cell outlined. Polyhedra are drawn round Li, Fe and Sn.

S2, with 63 atoms in the cell that was calculated:
P1; a 6.484, b 13.653, c 18.855, α 93.2, β 99.7, γ 103.7
Li 0.365 0.844 0.333
Li 0.512 0.139 0.333
Li 0.796 0.706 0.333
Li 0.081 0.277 0.333
Li 0.409 0.604 0.666
Li 0.556 0.898 0.665
Li 0.840 0.465 0.666
Li 0.126 0.037 0.665
Li 0.034 0.510 0.000
Li 0.180 0.804 0.999
Li 0.464 0.371 0.999
Li 0.749 0.943 0.000
Fe 0.229 0.571 0.333
Fe 0.648 0.411 0.333
Fe 0.273 0.332 0.666
Fe 0.693 0.171 0.666
Fe 0.896 0.238 0.000
Fe 0.317 0.077 0.999
Sn 0.606 0.657 0.000
Sn 0.939 0.992 0.333
Sn 0.983 0.751 0.666
Br 0.422 0.528 0.081
Br 0.287 0.416 0.255
Br 0.025 0.438 0.410
Br 0.694 0.274 0.252
Br 0.893 0.142 0.414
Br 0.897 0.305 0.588
Br 0.183 0.708 0.414
Br 0.399 0.685 0.252
Br 0.589 0.566 0.410
Br 0.852 0.544 0.255
Br 0.478 0.297 0.414
Br 0.444 0.446 0.585
Br 0.976 0.669 0.081
Br 0.987 0.841 0.252
Br 0.752 0.864 0.414
Br 0.614 0.740 0.584
Br 0.353 0.764 0.747
Br 0.029 0.600 0.585
Br 0.225 0.467 0.747
Br 0.236 0.644 0.918
Br 0.523 0.058 0.747
Br 0.738 0.035 0.584
Br 0.935 0.902 0.747
Br 0.169 0.879 0.584
Br 0.799 0.624 0.747
Br 0.790 0.785 0.918
Br 0.308 0.003 0.414
Br 0.333 0.177 0.588
Br 0.070 0.197 0.743
Br 0.956 0.082 0.922
Br 0.693 0.105 0.077
Br 0.365 0.941 0.918
Br 0.557 0.807 0.081
Br 0.569 0.980 0.251
Br 0.852 0.374 0.080
Br 0.067 0.351 0.918
Br 0.257 0.233 0.077
Br 0.519 0.211 0.922
Br 0.146 0.963 0.080
Br 0.124 0.119 0.251
Br 0.634 0.327 0.744
Br 0.655 0.507 0.918
Li has 6 Br at 2.65–2.73 Å; Fe has 6 Br at 2.44–2.66 Å; Sn has 6 Br at 2.58–2.60 Å.
Volume 25.24 Å³/atom. Energy +0.2 meV/atom.
By those neighbours, the Li polyhedra share edges with one another and form chains; the Fe polyhedra share edges with one another and form chains; no two Sn share an anion. All the bonds between cations and anions together form sheets.

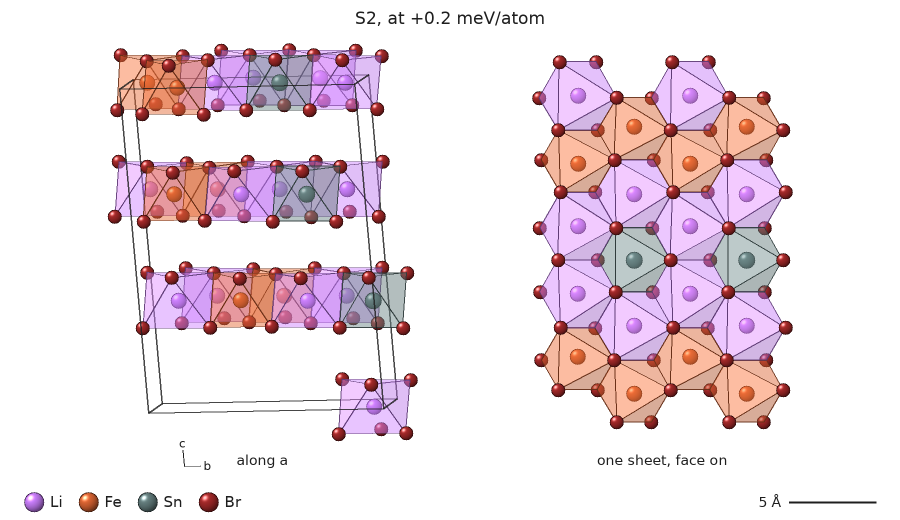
S2, at +0.2 meV/atom, seen along a (left) and as one sheet, face on (right), with its conventional cell outlined. Polyhedra are drawn round Li, Fe and Sn.

S3, with 63 atoms in the cell that was calculated:
C2; a 6.484, b 26.530, c 18.616, α 90.0, β 96.6, γ 90.0
Li 2a 0.000 0.093 0.000
Li 4c 0.109 0.090 0.333
Li 2a 0.500 0.163 0.000
Li 4c 0.609 0.021 0.333
Li 4c 0.890 0.237 0.667
Li 2a 0.500 0.446 0.000
Li 4c 0.390 0.306 0.666
Li 2a 0.000 0.377 0.000
Fe 4c 0.610 0.454 0.333
Fe 2a 0.000 0.230 0.000
Fe 2a 0.500 0.310 0.000
Fe 4c 0.890 0.373 0.667
Sn 4c 0.608 0.164 0.333
Sn 2a 0.500 0.020 0.000
Br 4c 0.690 0.089 0.081
Br 4c 0.419 0.094 0.252
Br 4c 0.700 0.238 0.077
Br 4c 0.909 0.446 0.256
Br 4c 0.929 0.016 0.252
Br 4c 0.180 0.167 0.081
Br 4c 0.203 0.020 0.082
Br 4c 0.188 0.450 0.081
Br 4c 0.422 0.234 0.252
Br 4c 0.290 0.016 0.415
Br 4c 0.408 0.381 0.255
Br 4c 0.200 0.302 0.078
Br 4c 0.905 0.163 0.251
Br 4c 0.070 0.311 0.748
Br 4c 0.320 0.373 0.919
Br 4c 0.710 0.311 0.585
Br 4c 0.798 0.233 0.414
Br 4c 0.203 0.094 0.586
Br 4c 0.809 0.381 0.410
Br 4c 0.690 0.445 0.590
Br 4c 0.310 0.164 0.413
Li has 6 Br at 2.65–2.73 Å; Fe has 6 Br at 2.44–2.66 Å; Sn has 6 Br at 2.58–2.61 Å.
Volume 25.25 Å³/atom. Energy +0.2 meV/atom.
By those neighbours, the Li polyhedra share edges with one another and form chains; the Fe polyhedra share edges with one another and form chains; no two Sn share an anion. All the bonds between cations and anions together form sheets.

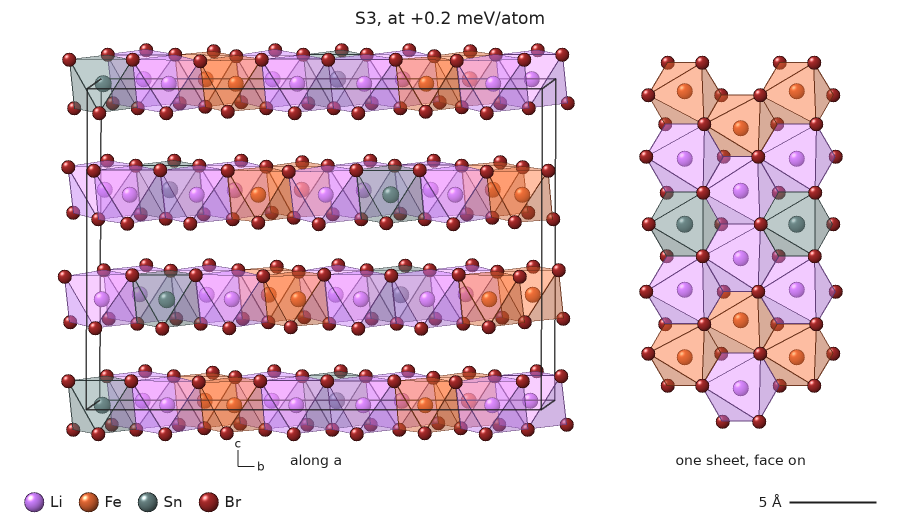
S3, at +0.2 meV/atom, seen along a (left) and as one sheet, face on (right), with its conventional cell outlined. Polyhedra are drawn round Li, Fe and Sn.

S4, with 42 atoms in the cell that was calculated:
P-1; a 6.483, b 13.654, c 13.946, α 109.9, β 103.3, γ 103.7
Li 2i 0.749 0.250 0.749
Li 2i 0.462 0.678 0.750
Li 2i 0.032 0.817 0.750
Li 2i 0.179 0.111 0.750
Fe 2i 0.684 0.616 0.250
Fe 2i 0.896 0.545 0.750
Sn 2i 0.606 0.964 0.750
Br 2i 0.320 0.207 0.628
Br 2i 0.296 0.579 0.866
Br 2i 0.917 0.350 0.633
Br 2i 0.389 0.228 0.372
Br 2i 0.480 0.478 0.633
Br 2i 0.974 0.382 0.371
Br 2i 0.017 0.017 0.871
Br 2i 0.112 0.279 0.129
Br 2i 0.599 0.155 0.871
Br 2i 0.186 0.311 0.871
Br 2i 0.752 0.051 0.628
Br 2i 0.732 0.448 0.865
Br 2i 0.804 0.088 0.373
Br 2i 0.462 0.877 0.872
Li has 6 Br at 2.65–2.73 Å; Fe has 6 Br at 2.44–2.66 Å; Sn has 6 Br at 2.58–2.60 Å.
Volume 25.24 Å³/atom. Energy +0.3 meV/atom.
By those neighbours, the Li polyhedra share edges with one another and form chains; the Fe polyhedra share edges with one another and form chains; no two Sn share an anion. All the bonds between cations and anions together form sheets.

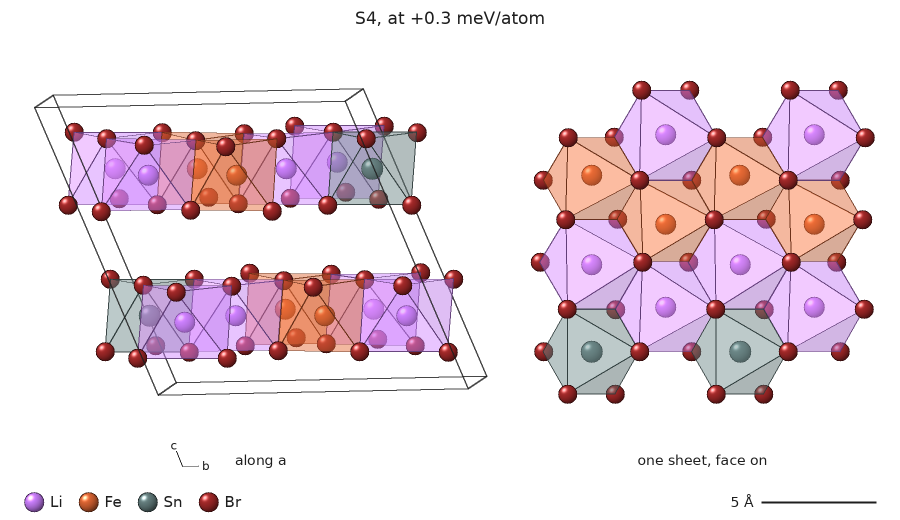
S4, at +0.3 meV/atom, seen along a (left) and as one sheet, face on (right), with its conventional cell outlined. Polyhedra are drawn round Li, Fe and Sn.

S5, with 63 atoms in the cell that was calculated:
P-1; a 6.484, b 13.657, c 19.000, α 77.4, β 83.4, γ 76.3
Li 2i 0.073 0.853 0.500
Li 2i 0.642 0.714 0.501
Li 2i 0.992 0.234 0.167
Li 2i 0.846 0.528 0.167
Li 2i 0.562 0.095 0.167
Li 2i 0.276 0.667 0.167
Fe 2i 0.210 0.580 0.500
Fe 2i 0.129 0.961 0.167
Fe 2i 0.709 0.801 0.167
Sn 2i 0.581 0.619 0.833
Sn 1f 0.500 0.000 0.500
Br 2i 0.828 0.502 0.752
Br 2i 0.092 0.414 0.578
Br 2i 0.192 0.023 0.418
Br 2i 0.683 0.272 0.581
Br 2i 0.447 0.923 0.245
Br 2i 0.022 0.318 0.419
Br 2i 0.611 0.161 0.419
Br 2i 0.528 0.542 0.578
Br 2i 0.746 0.883 0.419
Br 2i 0.897 0.064 0.248
Br 2i 0.273 0.643 0.751
Br 2i 0.110 0.405 0.086
Br 2i 0.309 0.220 0.248
Br 2i 0.238 0.108 0.087
Br 2i 0.942 0.699 0.086
Br 2i 0.603 0.653 0.248
Br 2i 0.528 0.543 0.087
Br 2i 0.665 0.265 0.086
Br 2i 0.011 0.794 0.245
Br 2i 0.391 0.839 0.089
Br 2i 0.173 0.033 0.910
Li has 6 Br at 2.65–2.73 Å; Fe has 6 Br at 2.44–2.65 Å; Sn has 6 Br at 2.58–2.61 Å.
Volume 25.26 Å³/atom. Energy +0.4 meV/atom.
By those neighbours, the Li polyhedra share edges with one another and form chains; the Fe polyhedra share edges with one another and form chains; no two Sn share an anion. All the bonds between cations and anions together form sheets.

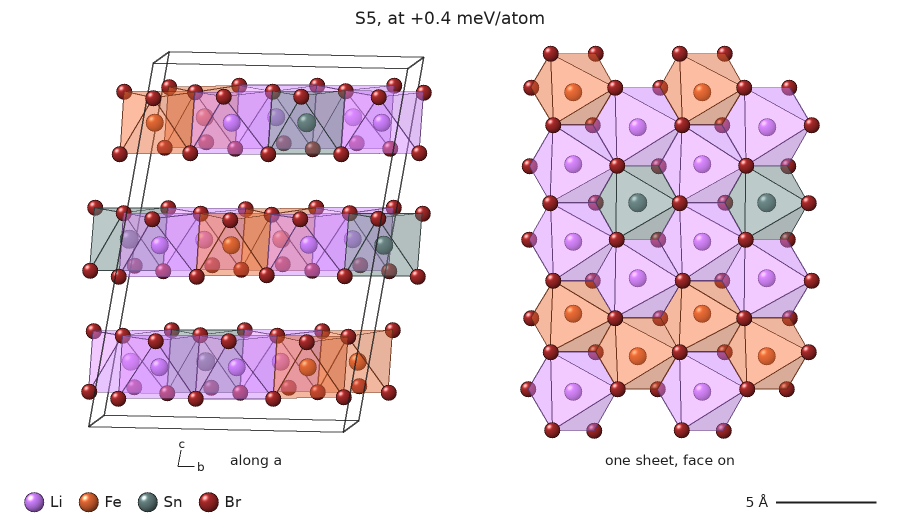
S5, at +0.4 meV/atom, seen along a (left) and as one sheet, face on (right), with its conventional cell outlined. Polyhedra are drawn round Li, Fe and Sn.

S6, with 42 atoms in the cell that was calculated:
P-1; a 6.484, b 12.526, c 13.656, α 97.1, β 103.7, γ 94.9
Li 2i 0.296 0.251 0.674
Li 2i 0.990 0.749 0.893
Li 2i 0.559 0.750 0.032
Li 2i 0.726 0.250 0.536
Fe 2i 0.422 0.749 0.759
Fe 2i 0.159 0.250 0.402
Sn 2i 0.868 0.251 0.821
Br 2i 0.934 0.129 0.666
Br 2i 0.203 0.866 0.630
Br 2i 0.197 0.628 0.023
Br 2i 0.609 0.628 0.867
Br 2i 0.221 0.373 0.839
Br 2i 0.515 0.130 0.804
Br 2i 0.062 0.633 0.726
Br 2i 0.654 0.872 0.491
Br 2i 0.359 0.871 0.900
Br 2i 0.767 0.864 0.759
Br 2i 0.903 0.629 0.456
Br 2i 0.503 0.367 0.403
Br 2i 0.931 0.872 0.057
Br 2i 0.667 0.372 0.698
Li has 6 Br at 2.65–2.73 Å; Fe has 6 Br at 2.44–2.66 Å; Sn has 6 Br at 2.58–2.60 Å.
Volume 25.27 Å³/atom. Energy +0.4 meV/atom.
By those neighbours, the Li polyhedra share edges with one another and form chains; the Fe polyhedra share edges with one another and form chains; no two Sn share an anion. All the bonds between cations and anions together form sheets.

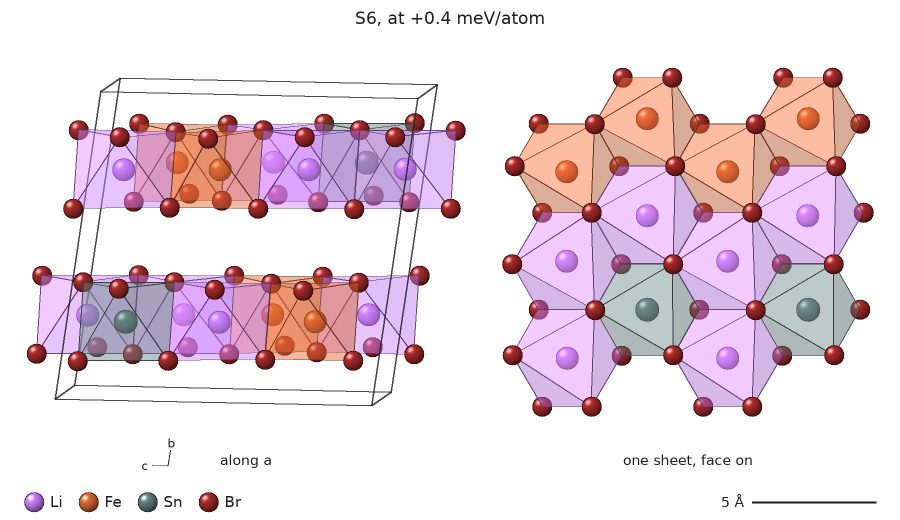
S6, at +0.4 meV/atom, seen along a (left) and as one sheet, face on (right), with its conventional cell outlined. Polyhedra are drawn round Li, Fe and Sn.

S7, with 42 atoms in the cell that was calculated:
P-1; a 6.484, b 13.092, c 13.654, α 71.3, β 76.3, γ 80.5
Li 2i 0.050 0.750 0.567
Li 2i 0.619 0.750 0.429
Li 2i 0.097 0.250 0.138
Li 2i 0.666 0.250 0.000
Fe 2i 0.813 0.250 0.705
Fe 2i 0.767 0.751 0.134
Sn 2i 0.524 0.249 0.286
Br 2i 0.359 0.872 0.541
Br 2i 0.497 0.867 0.245
Br 2i 0.052 0.128 0.615
Br 2i 0.776 0.873 0.680
Br 2i 0.223 0.872 0.820
Br 2i 0.699 0.372 0.546
Br 2i 0.939 0.133 0.883
Br 2i 0.408 0.372 0.112
Br 2i 0.545 0.364 0.817
Br 2i 0.006 0.629 0.044
Br 2i 0.825 0.370 0.251
Br 2i 0.269 0.370 0.390
Br 2i 0.653 0.872 0.974
Br 2i 0.891 0.635 0.312
Li has 6 Br at 2.65–2.73 Å; Fe has 6 Br at 2.44–2.66 Å; Sn has 6 Br at 2.58–2.60 Å.
Volume 25.27 Å³/atom. Energy +0.4 meV/atom.
By those neighbours, the Li polyhedra share edges with one another and form chains; the Fe polyhedra share edges with one another and form chains; no two Sn share an anion. All the bonds between cations and anions together form sheets.

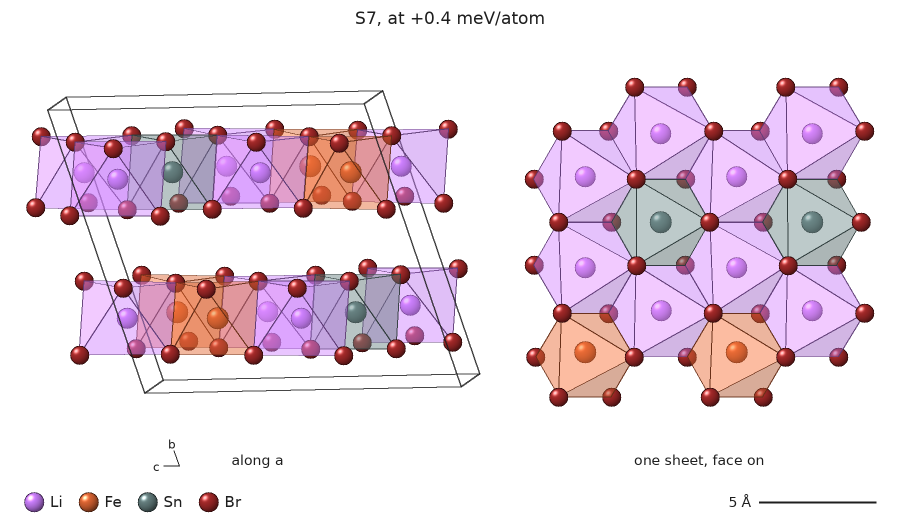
S7, at +0.4 meV/atom, seen along a (left) and as one sheet, face on (right), with its conventional cell outlined. Polyhedra are drawn round Li, Fe and Sn.

S8, with 63 atoms in the cell that was calculated:
P1; a 6.482, b 13.656, c 19.012, α 77.4, β 83.3, γ 76.3
Li 0.906 0.858 0.667
Li 0.760 0.152 0.668
Li 0.476 0.720 0.667
Li 0.191 0.291 0.667
Li 0.828 0.239 0.334
Li 0.681 0.534 0.335
Li 0.397 0.100 0.335
Li 0.112 0.672 0.335
Li 0.455 0.193 0.000
Li 0.309 0.488 0.002
Li 0.025 0.055 0.001
Li 0.739 0.626 0.000
Fe 0.043 0.586 0.667
Fe 0.624 0.425 0.667
Fe 0.965 0.967 0.334
Fe 0.544 0.806 0.334
Fe 0.592 0.921 0.001
Fe 0.172 0.760 0.001
Sn 0.882 0.340 0.001
Sn 0.334 0.005 0.667
Sn 0.254 0.387 0.334
Br 0.128 0.224 0.919
Br 0.926 0.420 0.744
Br 0.306 0.464 0.589
Br 0.516 0.278 0.748
Br 0.444 0.167 0.586
Br 0.282 0.928 0.412
Br 0.150 0.734 0.586
Br 0.810 0.688 0.748
Br 0.742 0.592 0.589
Br 0.362 0.548 0.745
Br 0.856 0.323 0.586
Br 0.733 0.069 0.415
Br 0.573 0.364 0.920
Br 0.224 0.844 0.748
Br 0.580 0.888 0.586
Br 0.561 0.363 0.416
Br 0.945 0.411 0.254
Br 0.143 0.225 0.415
Br 0.074 0.114 0.253
Br 0.191 0.316 0.082
Br 0.776 0.704 0.253
Br 0.438 0.658 0.415
Br 0.365 0.548 0.253
Br 0.008 0.504 0.415
Br 0.500 0.270 0.253
Br 0.637 0.457 0.082
Br 0.026 0.029 0.585
Br 0.845 0.800 0.412
Br 0.225 0.843 0.257
Br 0.474 0.754 0.079
Br 0.854 0.798 0.923
Br 0.063 0.613 0.082
Br 0.992 0.502 0.920
Br 0.643 0.982 0.747
Br 0.699 0.068 0.920
Br 0.360 0.023 0.082
Br 0.290 0.926 0.924
Br 0.911 0.883 0.078
Br 0.404 0.658 0.920
Br 0.087 0.121 0.748
Br 0.663 0.973 0.257
Br 0.772 0.178 0.082
Li has 6 Br at 2.65–2.73 Å; Fe has 6 Br at 2.44–2.66 Å; Sn has 6 Br at 2.58–2.60 Å.
Volume 25.27 Å³/atom. Energy +0.5 meV/atom.
By those neighbours, the Li polyhedra share edges with one another and form chains; the Fe polyhedra share edges with one another and form chains; no two Sn share an anion. All the bonds between cations and anions together form sheets.

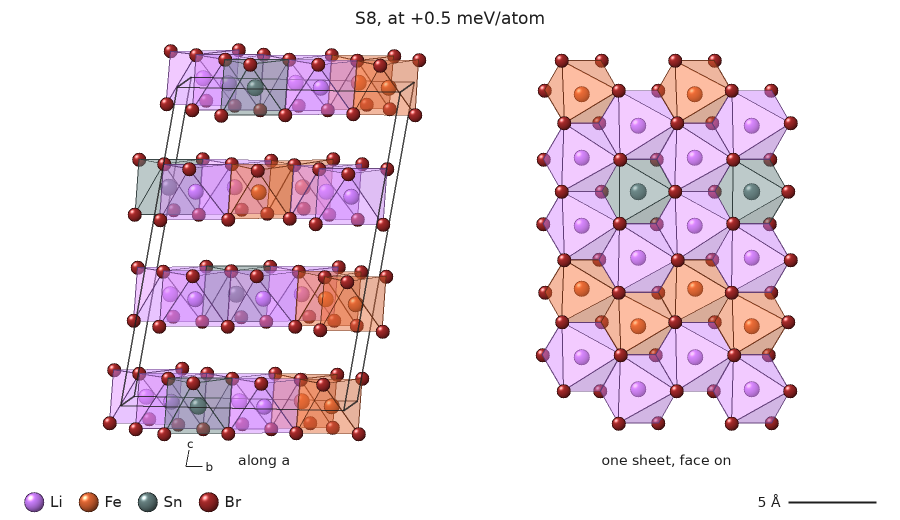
S8, at +0.5 meV/atom, seen along a (left) and as one sheet, face on (right), with its conventional cell outlined. Polyhedra are drawn round Li, Fe and Sn.

S9, with 63 atoms in the cell that was calculated:
P1; a 6.483, b 13.657, c 18.643, α 94.8, β 93.3, γ 103.7
Li 0.931 0.023 0.833
Li 0.783 0.728 0.833
Li 0.213 0.590 0.833
Li 0.499 0.161 0.833
Li 0.182 0.976 0.500
Li 0.034 0.682 0.500
Li 0.464 0.543 0.500
Li 0.751 0.115 0.500
Li 0.961 0.642 0.166
Li 0.813 0.348 0.167
Li 0.244 0.209 0.166
Li 0.531 0.781 0.167
Fe 0.646 0.456 0.833
Fe 0.066 0.295 0.833
Fe 0.898 0.409 0.500
Fe 0.318 0.248 0.500
Fe 0.678 0.075 0.167
Fe 0.097 0.915 0.167
Sn 0.357 0.876 0.833
Sn 0.607 0.829 0.499
Sn 0.388 0.495 0.167
Br 0.881 0.592 0.914
Br 0.663 0.864 0.753
Br 0.331 0.451 0.910
Br 0.247 0.003 0.752
Br 0.107 0.725 0.752
Br 0.537 0.569 0.752
Br 0.177 0.182 0.914
Br 0.945 0.429 0.756
Br 0.607 0.026 0.914
Br 0.382 0.300 0.756
Br 0.052 0.887 0.914
Br 0.832 0.159 0.752
Br 0.466 0.748 0.915
Br 0.767 0.322 0.910
Br 0.857 0.979 0.581
Br 0.911 0.817 0.418
Br 0.300 0.840 0.579
Br 0.498 0.958 0.418
Br 0.356 0.678 0.418
Br 0.788 0.523 0.419
Br 0.133 0.545 0.581
Br 0.196 0.382 0.422
Br 0.582 0.404 0.577
Br 0.632 0.253 0.422
Br 0.018 0.275 0.577
Br 0.083 0.112 0.419
Br 0.428 0.135 0.581
Br 0.717 0.701 0.580
Br 0.639 0.645 0.248
Br 0.693 0.483 0.086
Br 0.083 0.507 0.249
Br 0.278 0.622 0.086
Br 0.137 0.345 0.086
Br 0.567 0.189 0.086
Br 0.912 0.212 0.248
Br 0.978 0.048 0.090
Br 0.363 0.071 0.245
Br 0.413 0.920 0.091
Br 0.799 0.942 0.245
Br 0.862 0.779 0.086
Br 0.207 0.801 0.248
Br 0.497 0.366 0.248
Li has 6 Br at 2.65–2.73 Å; Fe has 6 Br at 2.44–2.66 Å; Sn has 6 Br at 2.58–2.60 Å.
Volume 25.29 Å³/atom. Energy +0.5 meV/atom.
By those neighbours, the Li polyhedra share edges with one another and form chains; the Fe polyhedra share edges with one another and form chains; no two Sn share an anion. All the bonds between cations and anions together form sheets.

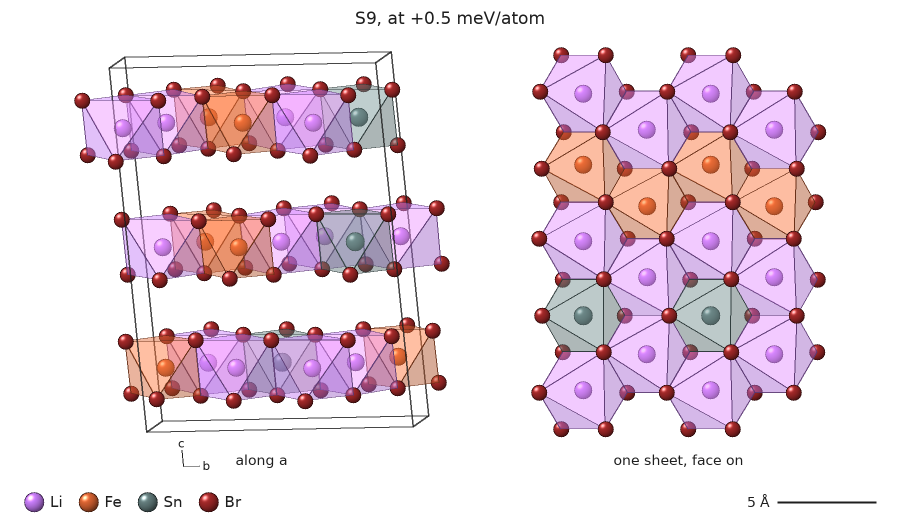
S9, at +0.5 meV/atom, seen along a (left) and as one sheet, face on (right), with its conventional cell outlined. Polyhedra are drawn round Li, Fe and Sn.

S10, with 42 atoms in the cell that was calculated:
P-1; a 6.483, b 12.534, c 13.655, α 80.4, β 76.3, γ 85.2
Li 2i 0.022 0.751 0.039
Li 2i 0.263 0.250 0.393
Li 2i 0.832 0.250 0.255
Li 2i 0.453 0.752 0.178
Fe 2i 0.695 0.249 0.527
Fe 2i 0.885 0.751 0.312
Sn 2i 0.596 0.751 0.892
Br 2i 0.099 0.629 0.614
Br 2i 0.787 0.365 0.656
Br 2i 0.458 0.133 0.688
Br 2i 0.911 0.128 0.830
Br 2i 0.931 0.629 0.910
Br 2i 0.261 0.873 0.874
Br 2i 0.648 0.635 0.473
Br 2i 0.384 0.872 0.581
Br 2i 0.321 0.127 0.987
Br 2i 0.196 0.371 0.795
Br 2i 0.514 0.628 0.771
Br 2i 0.815 0.871 0.735
Br 2i 0.375 0.631 0.049
Br 2i 0.023 0.133 0.560
Li has 6 Br at 2.65–2.73 Å; Fe has 6 Br at 2.44–2.65 Å; Sn has 6 Br at 2.58–2.60 Å.
Volume 25.28 Å³/atom. Energy +0.5 meV/atom.
By those neighbours, the Li polyhedra share edges with one another and form chains; the Fe polyhedra share edges with one another and form chains; no two Sn share an anion. All the bonds between cations and anions together form sheets.

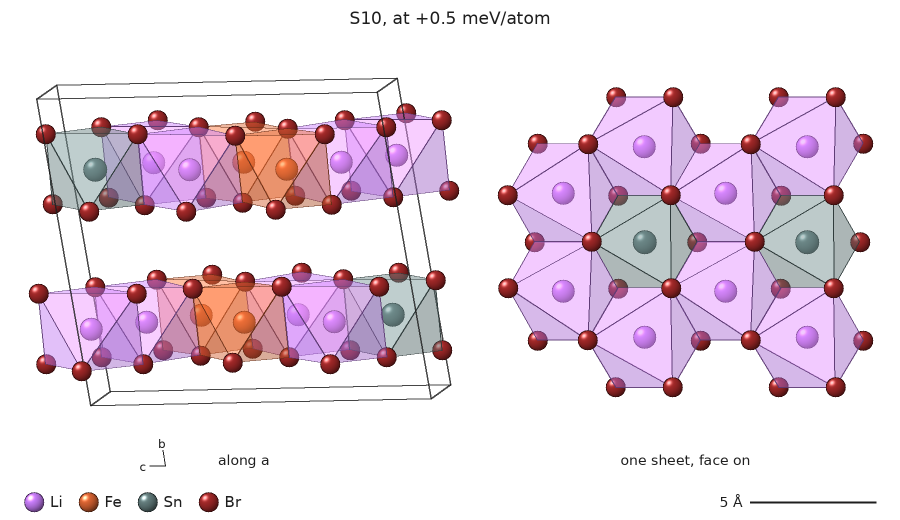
S10, at +0.5 meV/atom, seen along a (left) and as one sheet, face on (right), with its conventional cell outlined. Polyhedra are drawn round Li, Fe and Sn.

S11, with 63 atoms in the cell that was calculated:
P1; a 6.482, b 13.656, c 19.029, α 77.3, β 83.3, γ 76.3
Li 0.384 0.312 0.500
Li 0.237 0.606 0.501
Li 0.953 0.173 0.500
Li 0.667 0.745 0.501
Li 0.015 0.266 0.166
Li 0.868 0.560 0.168
Li 0.585 0.127 0.167
Li 0.299 0.699 0.167
Li 0.175 0.504 0.833
Li 0.027 0.798 0.834
Li 0.745 0.366 0.833
Li 0.458 0.937 0.833
Fe 0.520 0.040 0.500
Fe 0.100 0.879 0.501
Fe 0.152 0.993 0.167
Fe 0.732 0.833 0.167
Fe 0.311 0.231 0.833
Fe 0.891 0.071 0.833
Sn 0.602 0.651 0.833
Sn 0.810 0.459 0.500
Sn 0.442 0.413 0.167
Br 0.123 0.968 0.752
Br 0.401 0.873 0.578
Br 0.501 0.483 0.420
Br 0.993 0.731 0.582
Br 0.630 0.186 0.419
Br 0.471 0.956 0.244
Br 0.332 0.777 0.420
Br 0.288 0.142 0.581
Br 0.920 0.621 0.420
Br 0.837 0.001 0.578
Br 0.057 0.343 0.419
Br 0.920 0.095 0.248
Br 0.574 0.109 0.755
Br 0.702 0.296 0.581
Br 0.781 0.916 0.424
Br 0.750 0.388 0.248
Br 0.133 0.436 0.086
Br 0.332 0.250 0.248
Br 0.261 0.141 0.086
Br 0.910 0.628 0.914
Br 0.964 0.731 0.086
Br 0.622 0.685 0.248
Br 0.551 0.575 0.087
Br 0.195 0.529 0.249
Br 0.688 0.297 0.085
Br 0.354 0.767 0.915
Br 0.218 0.046 0.423
Br 0.033 0.826 0.245
Br 0.414 0.871 0.090
Br 0.193 0.065 0.910
Br 0.851 0.536 0.752
Br 0.782 0.924 0.914
Br 0.010 0.237 0.756
Br 0.117 0.436 0.582
Br 0.709 0.814 0.752
Br 0.078 0.333 0.914
Br 0.294 0.675 0.752
Br 0.629 0.194 0.910
Br 0.418 0.379 0.752
Br 0.562 0.575 0.582
Br 0.851 0.999 0.090
Br 0.494 0.489 0.913
Li has 6 Br at 2.65–2.73 Å; Fe has 6 Br at 2.44–2.66 Å; Sn has 6 Br at 2.58–2.61 Å.
Volume 25.28 Å³/atom. Energy +0.6 meV/atom.
By those neighbours, the Li polyhedra share edges with one another and form chains; the Fe polyhedra share edges with one another and form chains; no two Sn share an anion. All the bonds between cations and anions together form sheets.

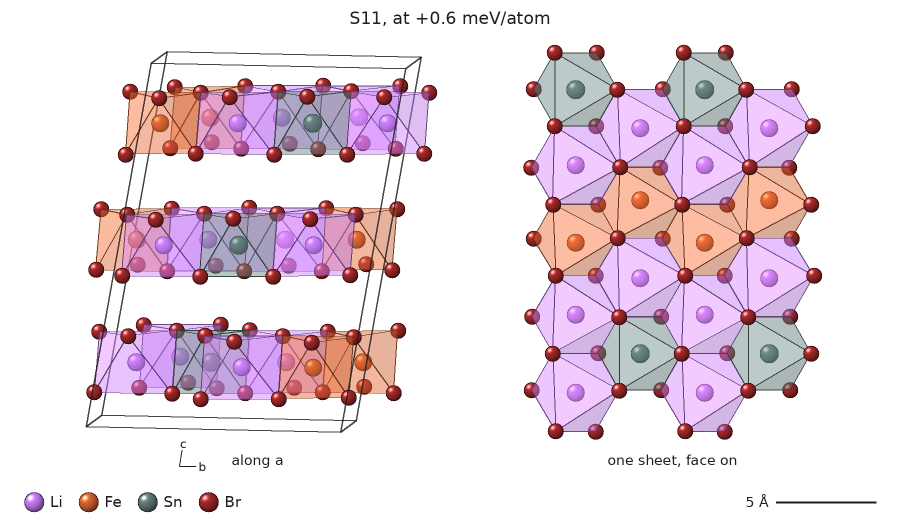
S11, at +0.6 meV/atom, seen along a (left) and as one sheet, face on (right), with its conventional cell outlined. Polyhedra are drawn round Li, Fe and Sn.

S12, with 63 atoms in the cell that was calculated:
P-1; a 6.483, b 13.655, c 18.654, α 94.8, β 93.3, γ 103.7
Li 2i 0.574 0.647 0.499
Li 2i 0.857 0.214 0.500
Li 2i 0.543 0.028 0.166
Li 2i 0.396 0.734 0.167
Li 2i 0.826 0.595 0.167
Li 2i 0.111 0.166 0.166
Fe 2i 0.290 0.080 0.500
Fe 2i 0.259 0.461 0.166
Fe 2i 0.679 0.300 0.166
Sn 1g 0.000 0.500 0.500
Sn 2i 0.968 0.881 0.166
Br 2i 0.525 0.216 0.581
Br 2i 0.025 0.925 0.423
Br 2i 0.589 0.053 0.422
Br 2i 0.890 0.628 0.418
Br 2i 0.820 0.806 0.581
Br 2i 0.305 0.488 0.419
Br 2i 0.251 0.650 0.581
Br 2i 0.219 0.031 0.247
Br 2i 0.272 0.869 0.085
Br 2i 0.663 0.892 0.247
Br 2i 0.856 0.008 0.085
Br 2i 0.719 0.729 0.085
Br 2i 0.149 0.575 0.086
Br 2i 0.494 0.597 0.247
Br 2i 0.557 0.434 0.088
Br 2i 0.943 0.456 0.243
Br 2i 0.993 0.306 0.089
Br 2i 0.379 0.327 0.244
Br 2i 0.444 0.164 0.086
Br 2i 0.790 0.187 0.248
Br 2i 0.080 0.754 0.248
Li has 6 Br at 2.65–2.73 Å; Fe has 6 Br at 2.44–2.66 Å; Sn has 6 Br at 2.58–2.60 Å.
Volume 25.29 Å³/atom. Energy +0.6 meV/atom.
By those neighbours, the Li polyhedra share edges with one another and form chains; the Fe polyhedra share edges with one another and form chains; no two Sn share an anion. All the bonds between cations and anions together form sheets.

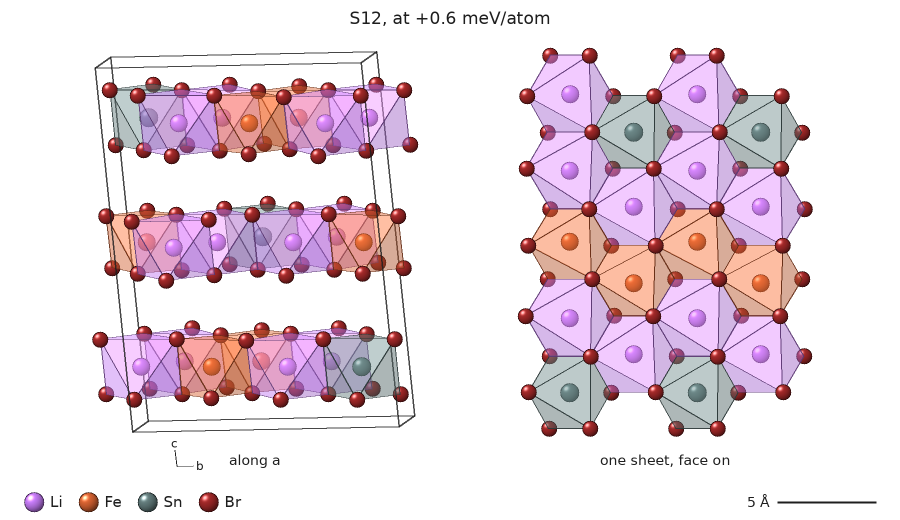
S12, at +0.6 meV/atom, seen along a (left) and as one sheet, face on (right), with its conventional cell outlined. Polyhedra are drawn round Li, Fe and Sn.

S13, with 21 atoms in the cell that was calculated:
P-1; a 6.481, b 7.200, c 12.955, α 100.2, β 90.2, γ 116.4
Li 2i 0.357 0.214 0.214
Li 2i 0.075 0.650 0.647
Fe 2i 0.210 0.920 0.920
Sn 1h 0.500 0.500 0.500
Br 2i 0.514 0.849 0.605
Br 2i 0.370 0.570 0.327
Br 2i 0.359 0.864 0.097
Br 2i 0.207 0.263 0.032
Br 2i 0.198 0.587 0.829
Br 2i 0.095 0.005 0.761
Br 2i 0.074 0.293 0.536
Li has 6 Br at 2.66–2.72 Å; Fe has 6 Br at 2.44–2.66 Å; Sn has 6 Br at 2.58–2.60 Å.
Volume 25.26 Å³/atom. Energy +0.6 meV/atom.
By those neighbours, the Li polyhedra share edges with one another and form chains; the Fe polyhedra share edges with one another and form chains; no two Sn share an anion. All the bonds between cations and anions together form sheets.

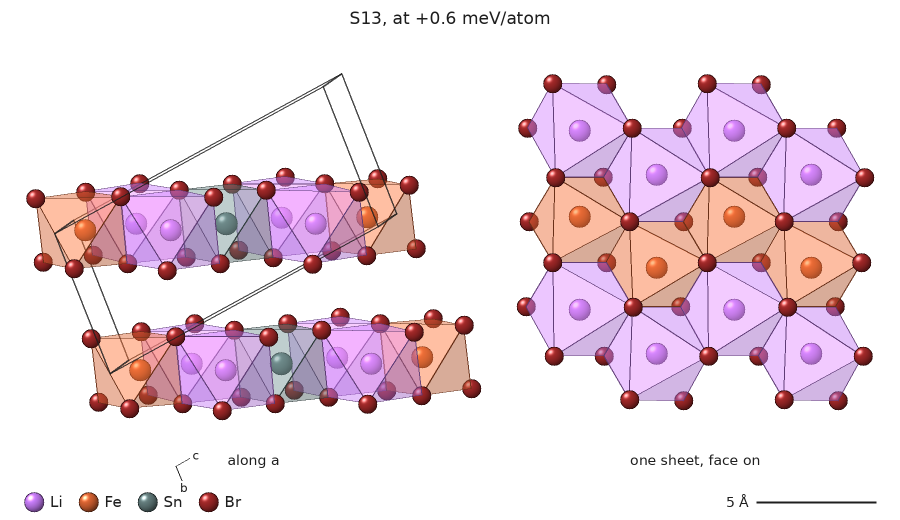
S13, at +0.6 meV/atom, seen along a (left) and as one sheet, face on (right), with its conventional cell outlined. Polyhedra are drawn round Li, Fe and Sn.

S14, with 63 atoms in the cell that was calculated:
P-1; a 6.483, b 13.652, c 18.878, α 82.1, β 80.3, γ 76.3
Li 2i 0.427 0.647 0.000
Li 2i 0.857 0.786 0.001
Li 2i 0.145 0.886 0.333
Li 2i 0.292 0.592 0.332
Li 2i 0.576 0.025 0.333
Li 2i 0.861 0.453 0.332
Fe 2i 0.290 0.920 0.000
Fe 2i 0.009 0.159 0.333
Fe 2i 0.429 0.319 0.332
Sn 2i 0.283 0.261 0.667
Sn 1c 0.000 0.500 0.000
Br 2i 0.342 0.388 0.749
Br 2i 0.358 0.511 0.918
Br 2i 0.361 0.053 0.078
Br 2i 0.803 0.652 0.919
Br 2i 0.358 0.186 0.255
Br 2i 0.472 0.783 0.081
Br 2i 0.924 0.925 0.077
Br 2i 0.939 0.373 0.919
Br 2i 0.768 0.194 0.081
Br 2i 0.952 0.045 0.252
Br 2i 0.925 0.249 0.749
Br 2i 0.358 0.728 0.413
Br 2i 0.521 0.891 0.252
Br 2i 0.192 0.023 0.414
Br 2i 0.487 0.433 0.413
Br 2i 0.246 0.456 0.251
Br 2i 0.916 0.588 0.414
Br 2i 0.775 0.866 0.414
Br 2i 0.794 0.314 0.255
Br 2i 0.077 0.293 0.409
Br 2i 0.357 0.837 0.590
Li has 6 Br at 2.65–2.73 Å; Fe has 6 Br at 2.44–2.66 Å; Sn has 6 Br at 2.58–2.60 Å.
Volume 25.26 Å³/atom. Energy +0.6 meV/atom.
By those neighbours, the Li polyhedra share edges with one another and form chains; the Fe polyhedra share edges with one another and form chains; no two Sn share an anion. All the bonds between cations and anions together form sheets.

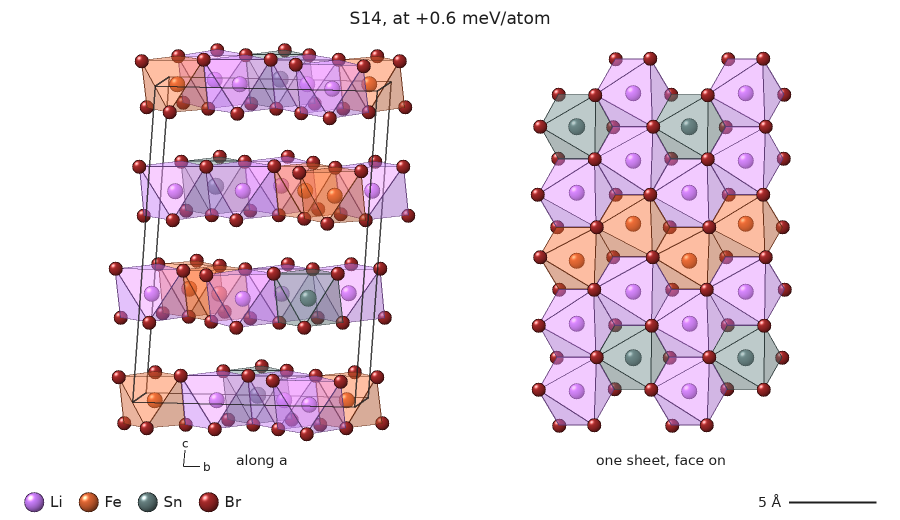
S14, at +0.6 meV/atom, seen along a (left) and as one sheet, face on (right), with its conventional cell outlined. Polyhedra are drawn round Li, Fe and Sn.

S15, with 63 atoms in the cell that was calculated:
P1; a 6.482, b 13.658, c 18.653, α 88.6, β 83.4, γ 76.3
Li 0.010 0.866 0.834
Li 0.158 0.572 0.833
Li 0.727 0.434 0.833
Li 0.441 0.005 0.833
Li 0.977 0.153 0.501
Li 0.126 0.858 0.500
Li 0.696 0.720 0.501
Li 0.409 0.291 0.500
Li 0.136 0.724 0.167
Li 0.284 0.430 0.166
Li 0.852 0.291 0.167
Li 0.566 0.862 0.167
Fe 0.294 0.300 0.833
Fe 0.875 0.139 0.833
Fe 0.262 0.586 0.501
Fe 0.842 0.425 0.500
Fe 0.419 0.157 0.167
Fe 0.000 0.997 0.166
Sn 0.584 0.719 0.833
Sn 0.552 0.006 0.501
Sn 0.710 0.577 0.167
Br 0.233 0.719 0.914
Br 0.934 0.720 0.751
Br 0.789 0.580 0.913
Br 0.378 0.858 0.752
Br 0.520 0.579 0.752
Br 0.105 0.424 0.752
Br 0.951 0.284 0.910
Br 0.653 0.284 0.755
Br 0.516 0.155 0.910
Br 0.217 0.155 0.755
Br 0.065 0.015 0.913
Br 0.811 0.014 0.752
Br 0.648 0.859 0.914
Br 0.359 0.424 0.914
Br 0.615 0.146 0.582
Br 0.903 0.006 0.420
Br 0.202 0.005 0.582
Br 0.347 0.144 0.420
Br 0.488 0.866 0.419
Br 0.073 0.710 0.420
Br 0.326 0.711 0.581
Br 0.621 0.569 0.424
Br 0.920 0.569 0.578
Br 0.186 0.441 0.423
Br 0.484 0.441 0.578
Br 0.778 0.300 0.419
Br 0.031 0.300 0.581
Br 0.758 0.867 0.581
Br 0.076 0.141 0.244
Br 0.061 0.577 0.086
Br 0.640 0.013 0.243
Br 0.505 0.716 0.087
Br 0.646 0.437 0.085
Br 0.229 0.281 0.086
Br 0.774 0.716 0.249
Br 0.778 0.141 0.090
Br 0.359 0.576 0.247
Br 0.342 0.012 0.089
Br 0.915 0.438 0.247
Br 0.935 0.871 0.086
Br 0.483 0.282 0.248
Br 0.188 0.872 0.248
Li has 6 Br at 2.65–2.73 Å; Fe has 6 Br at 2.44–2.66 Å; Sn has 6 Br at 2.58–2.61 Å.
Volume 25.30 Å³/atom. Energy +0.6 meV/atom.

S16, with 63 atoms in the cell that was calculated:
P1; a 6.481, b 13.658, c 18.654, α 88.4, β 83.2, γ 76.3
Li 0.220 0.755 0.168
Li 0.073 0.050 0.167
Li 0.504 0.188 0.167
Li 0.790 0.617 0.167
Li 0.007 0.756 0.833
Li 0.859 0.050 0.834
Li 0.290 0.189 0.834
Li 0.576 0.617 0.834
Li 0.686 0.614 0.500
Li 0.539 0.909 0.500
Li 0.969 0.048 0.500
Li 0.255 0.476 0.501
Fe 0.937 0.322 0.167
Fe 0.357 0.483 0.167
Fe 0.722 0.323 0.834
Fe 0.143 0.483 0.834
Fe 0.402 0.181 0.501
Fe 0.822 0.342 0.501
Sn 0.646 0.903 0.168
Sn 0.433 0.903 0.833
Sn 0.113 0.761 0.500
Br 0.819 0.198 0.248
Br 0.349 0.902 0.088
Br 0.230 0.338 0.244
Br 0.905 0.764 0.086
Br 0.765 0.042 0.086
Br 0.180 0.198 0.086
Br 0.111 0.607 0.248
Br 0.630 0.339 0.090
Br 0.529 0.763 0.249
Br 0.066 0.466 0.090
Br 0.942 0.904 0.248
Br 0.475 0.608 0.086
Br 0.386 0.042 0.249
Br 0.663 0.467 0.245
Br 0.313 0.764 0.915
Br 0.852 0.468 0.756
Br 0.731 0.903 0.913
Br 0.415 0.338 0.757
Br 0.264 0.608 0.753
Br 0.691 0.763 0.752
Br 0.604 0.198 0.915
Br 0.136 0.904 0.753
Br 0.013 0.339 0.911
Br 0.554 0.043 0.752
Br 0.450 0.467 0.911
Br 0.966 0.198 0.753
Br 0.899 0.608 0.915
Br 0.175 0.042 0.915
Br 0.992 0.622 0.582
Br 0.816 0.761 0.420
Br 0.410 0.761 0.581
Br 0.372 0.622 0.419
Br 0.231 0.901 0.419
Br 0.648 0.057 0.420
Br 0.282 0.057 0.581
Br 0.096 0.197 0.423
Br 0.693 0.197 0.578
Br 0.530 0.326 0.423
Br 0.129 0.326 0.578
Br 0.941 0.466 0.419
Br 0.579 0.467 0.582
Br 0.854 0.901 0.582
Li has 6 Br at 2.66–2.72 Å; Fe has 6 Br at 2.44–2.66 Å; Sn has 6 Br at 2.58–2.61 Å.
Volume 25.28 Å³/atom. Energy +0.7 meV/atom.

S17, with 63 atoms in the cell that was calculated:
P1; a 6.481, b 13.656, c 19.052, α 99.7, β 96.7, γ 103.7
Li 0.346 0.410 0.167
Li 0.199 0.115 0.165
Li 0.630 0.976 0.165
Li 0.915 0.548 0.165
Li 0.801 0.885 0.833
Li 0.653 0.590 0.831
Li 0.085 0.452 0.833
Li 0.370 0.024 0.833
Li 0.075 0.647 0.500
Li 0.927 0.352 0.498
Li 0.358 0.214 0.499
Li 0.644 0.786 0.499
Fe 0.063 0.843 0.166
Fe 0.482 0.682 0.166
Fe 0.517 0.318 0.832
Fe 0.937 0.157 0.832
Fe 0.791 0.080 0.499
Fe 0.211 0.919 0.499
Sn 0.773 0.262 0.166
Sn 0.227 0.737 0.832
Sn 0.501 0.500 0.499
Br 0.318 0.991 0.247
Br 0.778 0.676 0.088
Br 0.766 0.849 0.243
Br 0.342 0.804 0.089
Br 0.227 0.533 0.085
Br 0.639 0.378 0.085
Br 0.615 0.581 0.247
Br 0.058 0.240 0.085
Br 0.042 0.425 0.247
Br 0.503 0.099 0.084
Br 0.487 0.284 0.247
Br 0.932 0.944 0.085
Br 0.906 0.146 0.247
Br 0.203 0.720 0.244
Br 0.658 0.196 0.909
Br 0.513 0.716 0.751
Br 0.068 0.056 0.913
Br 0.094 0.854 0.751
Br 0.958 0.574 0.751
Br 0.384 0.419 0.751
Br 0.942 0.760 0.913
Br 0.797 0.280 0.754
Br 0.360 0.622 0.913
Br 0.233 0.150 0.755
Br 0.773 0.466 0.913
Br 0.682 0.009 0.751
Br 0.221 0.324 0.910
Br 0.497 0.900 0.914
Br 0.494 0.087 0.576
Br 0.786 0.478 0.418
Br 0.932 0.958 0.577
Br 0.367 0.615 0.418
Br 0.232 0.336 0.418
Br 0.658 0.181 0.418
Br 0.770 0.663 0.580
Br 0.069 0.042 0.421
Br 0.216 0.522 0.580
Br 0.508 0.913 0.422
Br 0.635 0.384 0.580
Br 0.956 0.771 0.418
Br 0.046 0.228 0.580
Br 0.344 0.819 0.580
Li has 6 Br at 2.66–2.72 Å; Fe has 6 Br at 2.44–2.66 Å; Sn has 6 Br at 2.58–2.60 Å.
Volume 25.28 Å³/atom. Energy +0.7 meV/atom.

S18, with 21 atoms in the cell that was calculated:
P-1; a 6.481, b 6.536, c 13.659, α 85.6, β 76.3, γ 71.0
Li 2i 0.426 0.501 0.647
Li 2i 0.143 0.500 0.214
Fe 2i 0.710 0.500 0.080
Sn 1g 0.000 0.500 0.500
Br 2i 0.171 0.256 0.639
Br 2i 0.246 0.740 0.500
Br 2i 0.690 0.744 0.639
Br 2i 0.415 0.743 0.205
Br 2i 0.881 0.256 0.205
Br 2i 0.967 0.731 0.064
Br 2i 0.469 0.269 0.064
Li has 6 Br at 2.66–2.71 Å; Fe has 6 Br at 2.45–2.65 Å; Sn has 6 Br at 2.58–2.60 Å.
Volume 25.31 Å³/atom. Energy +0.7 meV/atom.

S19, with 42 atoms in the cell that was calculated:
P-1; a 6.481, b 13.655, c 13.657, α 64.8, β 76.3, γ 85.6
Li 2i 0.278 0.752 0.531
Li 2i 0.847 0.749 0.393
Li 2i 0.869 0.251 0.174
Li 2i 0.439 0.251 0.035
Fe 2i 0.586 0.250 0.741
Fe 2i 0.994 0.750 0.098
Sn 2i 0.296 0.249 0.322
Br 2i 0.604 0.629 0.592
Br 2i 0.741 0.634 0.293
Br 2i 0.809 0.371 0.564
Br 2i 0.022 0.630 0.729
Br 2i 0.468 0.628 0.870
Br 2i 0.486 0.129 0.669
Br 2i 0.695 0.365 0.836
Br 2i 0.196 0.128 0.234
Br 2i 0.333 0.134 0.936
Br 2i 0.216 0.871 0.921
Br 2i 0.614 0.128 0.372
Br 2i 0.060 0.128 0.514
Br 2i 0.896 0.628 0.026
Br 2i 0.103 0.867 0.193
Li has 6 Br at 2.66–2.72 Å; Fe has 6 Br at 2.44–2.66 Å; Sn has 6 Br at 2.58–2.60 Å.
Volume 25.30 Å³/atom. Energy +0.7 meV/atom.

S20, with 42 atoms in the cell that was calculated:
P-1; a 6.481, b 13.643, c 13.658, α 112.7, β 103.7, γ 94.4
Li 2i 0.996 0.251 0.246
Li 2i 0.427 0.250 0.108
Li 2i 0.856 0.750 0.460
Li 2i 0.287 0.750 0.321
Fe 2i 0.139 0.750 0.026
Fe 2i 0.281 0.251 0.813
Sn 2i 0.430 0.750 0.607
Br 2i 0.293 0.129 0.202
Br 2i 0.135 0.134 0.908
Br 2i 0.276 0.871 0.954
Br 2i 0.848 0.129 0.341
Br 2i 0.433 0.127 0.480
Br 2i 0.878 0.628 0.850
Br 2i 0.429 0.864 0.220
Br 2i 0.154 0.628 0.416
Br 2i 0.993 0.634 0.121
Br 2i 0.417 0.372 0.740
Br 2i 0.710 0.630 0.555
Br 2i 0.293 0.628 0.694
Br 2i 0.019 0.129 0.637
Br 2i 0.571 0.366 0.007
Li has 6 Br at 2.66–2.72 Å; Fe has 6 Br at 2.45–2.65 Å; Sn has 6 Br at 2.58–2.60 Å.
Volume 25.32 Å³/atom. Energy +0.8 meV/atom.
By those neighbours, the Li polyhedra share edges with one another and form chains; the Fe polyhedra share edges with one another and form chains; no two Sn share an anion. All the bonds between cations and anions together form sheets.

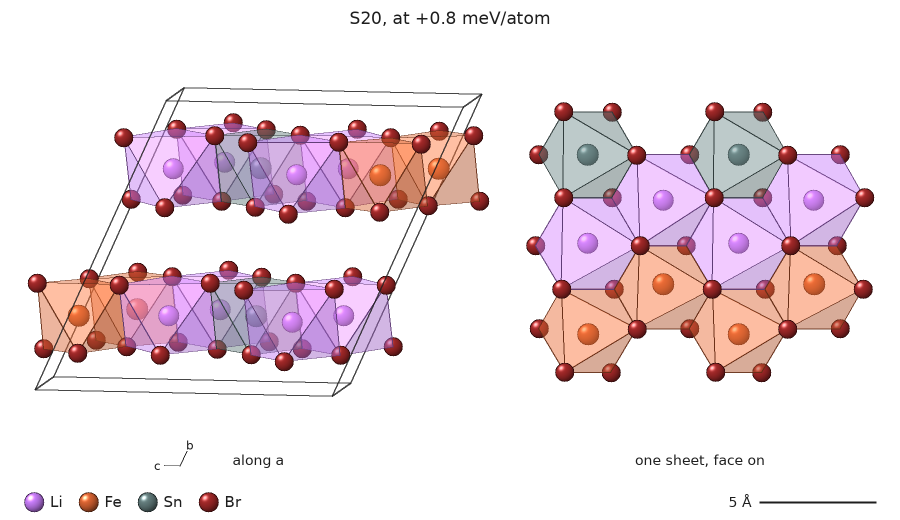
S20, at +0.8 meV/atom, seen along a (left) and as one sheet, face on (right), with its conventional cell outlined. Polyhedra are drawn round Li, Fe and Sn.

S27, with 42 atoms in the cell that was calculated:
P-1; a 6.480, b 13.119, c 13.659, α 71.3, β 76.3, γ 80.3
Li 2i 0.743 0.249 0.852
Li 2i 0.595 0.250 0.147
Li 2i 0.311 0.250 0.714
Li 2i 0.025 0.250 0.285
Fe 2i 0.458 0.250 0.419
Fe 2i 0.878 0.249 0.580
Sn 2i 0.169 0.250 0.000
Br 2i 0.052 0.372 0.826
Br 2i 0.658 0.628 0.740
Br 2i 0.188 0.365 0.531
Br 2i 0.868 0.128 0.035
Br 2i 0.086 0.630 0.895
Br 2i 0.637 0.370 0.670
Br 2i 0.578 0.872 0.105
Br 2i 0.287 0.128 0.173
Br 2i 0.416 0.867 0.403
Br 2i 0.248 0.634 0.598
Br 2i 0.853 0.866 0.532
Br 2i 0.995 0.128 0.739
Br 2i 0.303 0.871 0.671
Br 2i 0.469 0.371 0.965
Li has 6 Br at 2.65–2.72 Å; Fe has 6 Br at 2.44–2.66 Å; Sn has 6 Br at 2.58–2.61 Å.
Volume 25.31 Å³/atom. Energy +0.9 meV/atom.
By those neighbours, the Li polyhedra share edges with one another and form chains; the Fe polyhedra share edges with one another and form chains; no two Sn share an anion. All the bonds between cations and anions together form sheets.

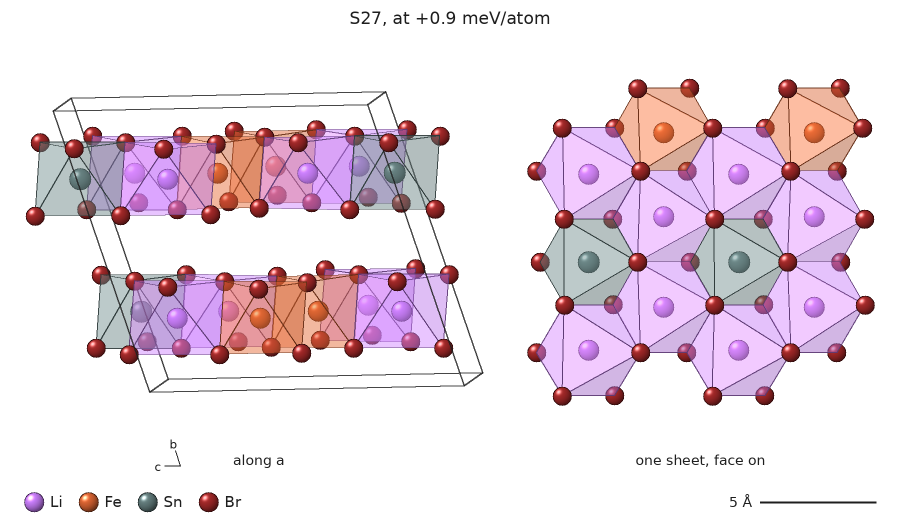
S27, at +0.9 meV/atom, seen along a (left) and as one sheet, face on (right), with its conventional cell outlined. Polyhedra are drawn round Li, Fe and Sn.

S90, with 21 atoms in the cell that was calculated:
P-1; a 6.632, b 6.681, c 13.218, α 99.4, β 99.4, γ 99.6
Li 2i 0.723 0.873 0.207
Li 2i 0.869 0.431 0.359
Fe 2i 0.740 0.747 0.874
Sn 1b 0.000 0.000 0.500
Br 2i 0.071 0.770 0.824
Br 2i 0.646 0.068 0.887
Br 2i 0.781 0.642 0.034
Br 2i 0.066 0.794 0.328
Br 2i 0.210 0.341 0.468
Br 2i 0.335 0.924 0.605
Br 2i 0.500 0.508 0.254
Li has 6 Br at 2.66–2.85 Å; Fe has 4 Br at 2.32–2.38 Å; Sn has 6 Br at 2.59–2.60 Å.
Volume 26.60 Å³/atom. Energy +7.2 meV/atom.
By those neighbours, the Li polyhedra share edges with one another and form chains; no two Fe share an anion; no two Sn share an anion. All the bonds between cations and anions together form a three-dimensional network.

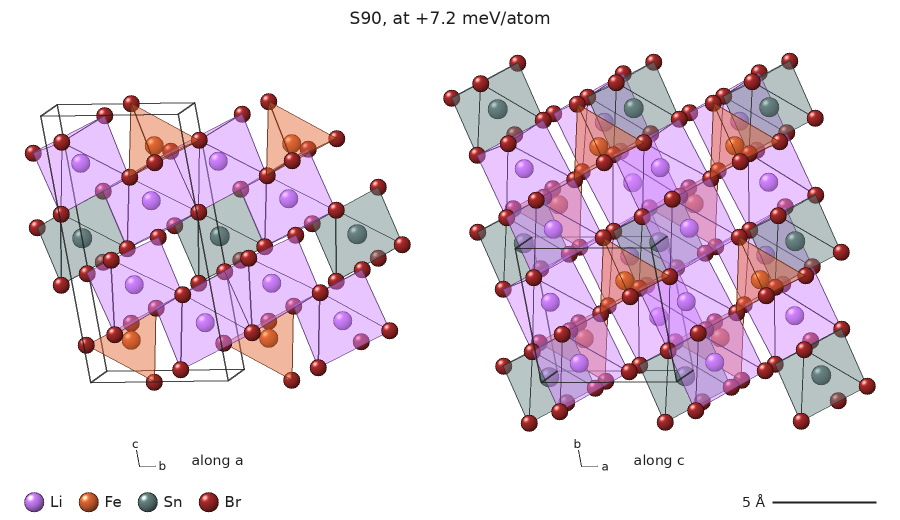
S90, at +7.2 meV/atom, seen along a (left) and along c (right), with its conventional cell outlined. Polyhedra are drawn round Li, Fe and Sn.

S250, with 21 atoms in the cell that was calculated:
P-1; a 6.753, b 6.779, c 13.294, α 77.5, β 77.7, γ 84.9
Li 2i 0.074 0.867 0.286
Li 2i 0.955 0.563 0.861
Fe 2i 0.818 0.738 0.619
Sn 1a 0.000 0.000 0.000
Br 2i 0.325 0.526 0.244
Br 2i 0.130 0.777 0.667
Br 2i 0.737 0.909 0.904
Br 2i 0.223 0.681 0.957
Br 2i 0.819 0.779 0.174
Br 2i 0.364 0.958 0.369
Br 2i 0.808 0.675 0.455
Li has 6 Br at 2.62–2.82 Å; Fe has 4 Br at 2.33–2.37 Å; Sn has 6 Br at 2.58–2.62 Å.
Volume 27.61 Å³/atom. Energy +14.0 meV/atom.
By those neighbours, the Li polyhedra share edges with one another and form chains; no two Fe share an anion; no two Sn share an anion. All the bonds between cations and anions together form sheets.

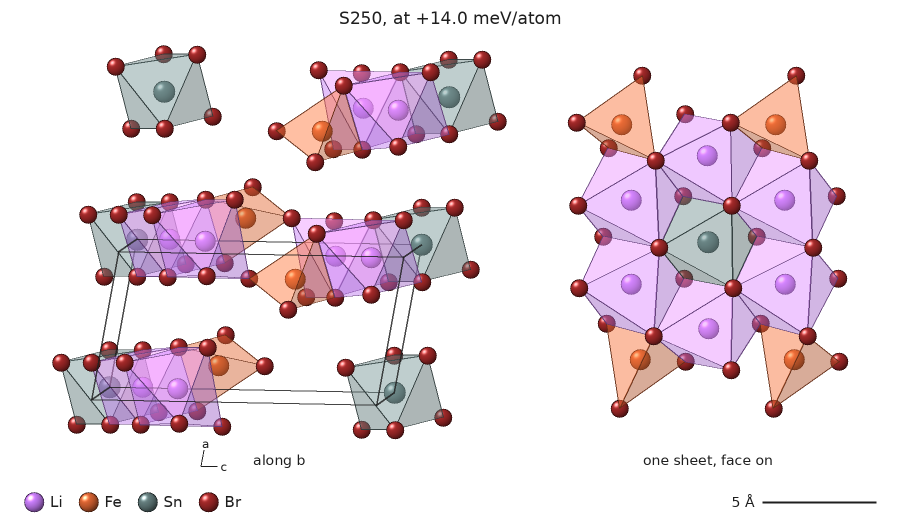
S250, at +14.0 meV/atom, seen along b (left) and as one sheet, face on (right), with its conventional cell outlined. Polyhedra are drawn round Li, Fe and Sn.

S327, with 21 atoms in the cell that was calculated:
P-1; a 6.642, b 7.557, c 12.992, α 105.4, β 95.1, γ 108.5
Li 2i 0.194 0.415 0.771
Li 2i 0.597 0.207 0.635
Fe 2i 0.272 0.393 0.133
Sn 1b 0.000 0.000 0.500
Br 2i 0.015 0.250 0.976
Br 2i 0.497 0.279 0.841
Br 2i 0.489 0.772 0.852
Br 2i 0.887 0.053 0.688
Br 2i 0.278 0.855 0.562
Br 2i 0.297 0.349 0.571
Br 2i 0.098 0.431 0.285
Li has 5 or 6 Br at 2.65–2.78 Å; Fe has 4 Br at 2.29–2.38 Å; Sn has 6 Br at 2.59–2.60 Å.
Volume 27.87 Å³/atom. Energy +15.4 meV/atom.
By those neighbours, the Li polyhedra share edges with one another and form chains; no two Fe share an anion; no two Sn share an anion. All the bonds between cations and anions together form chains.

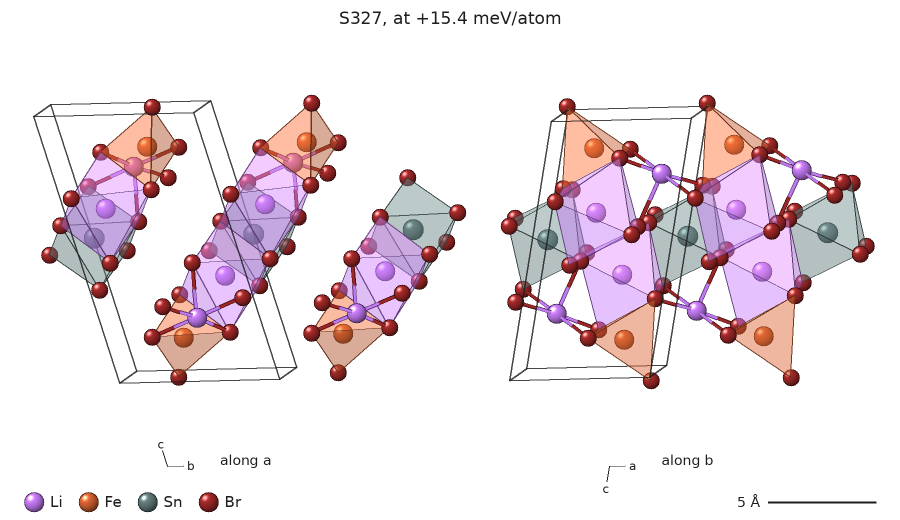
S327, at +15.4 meV/atom, seen along a (left) and along b (right), with its conventional cell outlined. Polyhedra are drawn round Li, Fe and Sn where four to nine neighbours enclose it.

S1226, with 42 atoms in the cell that was calculated:
P1; a 7.410, b 12.755, c 13.823, α 90.3, β 102.8, γ 91.1
Li 0.951 0.062 0.121
Li 0.535 0.208 0.980
Li 0.053 0.357 0.972
Li 0.887 0.011 0.879
Li 0.450 0.563 0.120
Li 0.036 0.708 0.981
Li 0.554 0.858 0.974
Li 0.386 0.511 0.879
Fe 0.309 0.037 0.721
Fe 0.477 0.019 0.186
Fe 0.809 0.537 0.721
Fe 0.976 0.518 0.186
Sn 0.774 0.206 0.512
Sn 0.272 0.706 0.511
Br 0.235 0.059 0.263
Br 0.095 0.354 0.220
Br 0.709 0.152 0.204
Br 0.537 0.452 0.743
Br 0.336 0.203 0.798
Br 0.063 0.432 0.798
Br 0.874 0.184 0.967
Br 0.403 0.384 0.028
Br 0.360 0.023 0.010
Br 0.753 0.205 0.686
Br 0.062 0.291 0.500
Br 0.513 0.296 0.411
Br 0.771 0.025 0.454
Br 0.307 0.039 0.556
Br 0.734 0.558 0.262
Br 0.594 0.854 0.219
Br 0.207 0.652 0.203
Br 0.037 0.952 0.744
Br 0.837 0.703 0.799
Br 0.564 0.932 0.799
Br 0.374 0.684 0.967
Br 0.904 0.884 0.028
Br 0.860 0.521 0.009
Br 0.254 0.706 0.684
Br 0.559 0.792 0.496
Br 0.011 0.796 0.410
Br 0.270 0.525 0.453
Br 0.807 0.541 0.555
Li has 4 Br at 2.50–2.76 Å; Fe has 4 Br at 2.28–2.41 Å; Sn has 4 Br at 2.42–2.43 Å.
Volume 30.32 Å³/atom. Energy +37.1 meV/atom.
By those neighbours, the Li polyhedra share corners and edges with one another and form sheets; no two Fe share an anion; no two Sn share an anion. All the bonds between cations and anions together form isolated groups and sheets.

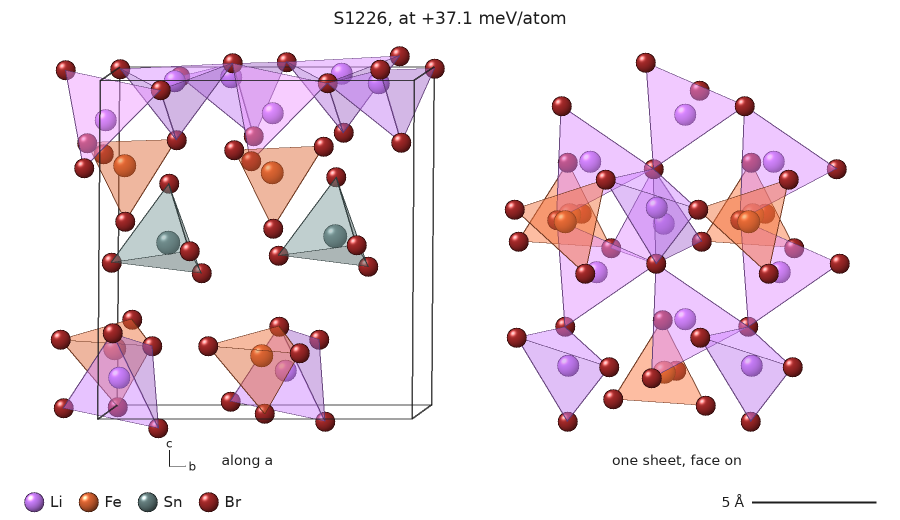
S1226, at +37.1 meV/atom, seen along a (left) and as one sheet, face on (right), with its conventional cell outlined. Polyhedra are drawn round Li, Fe and Sn.

The lowest state's formation energy from the elements is -1.126 eV per atom. It lies at +0.2 meV/atom against the lowest mixture of the competing phases that were tried. At 0 K in this potential, Li4Fe2SnBr14 is unstable against decomposition into FeBr3, LiBr and Li2SnBr6. In this potential, at 100 K Li4Fe2SnBr14 is within 5 meV/atom of FeBr3, LiBr and SnBr4, which is taken as too close to call; at 200 and 300 K it is unstable, and would split into LiBr, LiFeBr4 and SnBr4; at 450 and 600 K it is unstable, and would split into LiBr, LiFeBr4 and SnBr4 gas; at 750 and 900 K it is unstable, and would split into LiBr, Fe2Br6 gas and SnBr4 gas.
